# Local structure and the atoms' vibrations: Sn4B6Pb5O18, polymorph F2

The nominal charges in Sn4B6Pb5O18 are Sn +2, B +3, Pb +2 and O -2.

The phonons here are calculated in the learned interatomic potential that was used for the structure search.

Total scattering and X-ray absorption fine structure see distances between atoms, blurred by vibration. Neighbours tend to move together, so the blur is less than their separate motions would give. For two atoms joined by the unit vector d, the mean square relative displacement is σ² = d·U₁·d + d·U₂·d − 2⟨(d·u₁)(d·u₂)⟩, where U is an atom's own mean square displacement and the last term is summed over all the phonons with their phases.

Polymorph F2 is an ensemble of orderings. This covers ordering F2-6 (P1, 33 atoms), ordering F2-1 (P1, 33 atoms) and ordering F2-13 (P1, 33 atoms), which stand for 44%, 29% and 26% of its weight at 300 K, each for itself and for any uncalculated orderings that are assigned to it.

## Ordering F2-6

The phonons are the learned potential's, from a supercell of 2574 atoms and a mesh of 14×8×4 wave vectors. Distances are those of its static structure, with no thermal expansion.

### Near contacts

Each row is a set of contacts that symmetry makes equal, in the first shell of its two elements. Two elements are listed if their shortest distance is within 1.25 times the larger of their nearest-neighbour distances. A shell ends at the widest gap in their distances that begins within 1.35 times the shortest. σ² is in Å². The last column is the share of the two atoms' separate motion at 300 K that their moving together removes.

| Pair | Length (Å) | In the primitive cell | σ² at 20 K | σ² at 100 K | σ² at 200 K | σ² at 300 K | σ² at 450 K | σ² at 600 K | Correlation |
| --- | --- | --- | --- | --- | --- | --- | --- | --- | --- |
| B–O | 1.364 | 1 | 0.0021 | 0.0021 | 0.0022 | 0.0022 | 0.0023 | 0.0025 | 92% |
| B–O | 1.364 | 1 | 0.0021 | 0.0022 | 0.0022 | 0.0022 | 0.0023 | 0.0025 | 91% |
| B–O | 1.366 | 1 | 0.0022 | 0.0022 | 0.0022 | 0.0022 | 0.0023 | 0.0025 | 89% |
| B–O | 1.371 | 1 | 0.0022 | 0.0022 | 0.0022 | 0.0023 | 0.0024 | 0.0026 | 89% |
| B–O | 1.373 | 1 | 0.0022 | 0.0022 | 0.0022 | 0.0023 | 0.0024 | 0.0026 | 89% |
| B–O | 1.374 | 1 | 0.0022 | 0.0022 | 0.0023 | 0.0023 | 0.0024 | 0.0027 | 91% |
| B–O | 1.375 | 1 | 0.0022 | 0.0022 | 0.0023 | 0.0023 | 0.0025 | 0.0027 | 88% |
| B–O | 1.375 | 1 | 0.0022 | 0.0022 | 0.0023 | 0.0023 | 0.0025 | 0.0027 | 90% |
| B–O | 1.375 | 1 | 0.0022 | 0.0022 | 0.0023 | 0.0023 | 0.0024 | 0.0027 | 88% |
| B–O | 1.376 | 1 | 0.0022 | 0.0022 | 0.0023 | 0.0023 | 0.0025 | 0.0027 | 88% |
| B–O | 1.377 | 1 | 0.0022 | 0.0022 | 0.0023 | 0.0023 | 0.0025 | 0.0027 | 88% |
| B–O | 1.379 | 1 | 0.0022 | 0.0022 | 0.0023 | 0.0023 | 0.0025 | 0.0027 | 89% |
| B–O | 1.382 | 1 | 0.0022 | 0.0023 | 0.0023 | 0.0023 | 0.0025 | 0.0027 | 89% |
| B–O | 1.383 | 1 | 0.0022 | 0.0023 | 0.0023 | 0.0023 | 0.0025 | 0.0027 | 90% |
| B–O | 1.383 | 1 | 0.0023 | 0.0023 | 0.0023 | 0.0024 | 0.0025 | 0.0027 | 89% |
| B–O | 1.386 | 1 | 0.0023 | 0.0023 | 0.0023 | 0.0024 | 0.0025 | 0.0028 | 88% |
| B–O | 1.387 | 1 | 0.0023 | 0.0023 | 0.0023 | 0.0024 | 0.0025 | 0.0028 | 89% |
| B–O | 1.387 | 1 | 0.0023 | 0.0023 | 0.0023 | 0.0024 | 0.0025 | 0.0028 | 90% |
| Sn–O | 2.046 | 1 | 0.0022 | 0.0023 | 0.0026 | 0.0031 | 0.0040 | 0.0051 | 89% |
| Sn–O | 2.051 | 1 | 0.0023 | 0.0024 | 0.0027 | 0.0032 | 0.0041 | 0.0052 | 90% |
| Sn–O | 2.059 | 1 | 0.0024 | 0.0025 | 0.0029 | 0.0035 | 0.0046 | 0.0058 | 92% |
| Sn–O | 2.062 | 1 | 0.0024 | 0.0024 | 0.0028 | 0.0033 | 0.0043 | 0.0054 | 92% |
| Sn–O | 2.067 | 1 | 0.0024 | 0.0025 | 0.0029 | 0.0035 | 0.0046 | 0.0058 | 90% |
| Sn–O | 2.067 | 1 | 0.0024 | 0.0025 | 0.0029 | 0.0035 | 0.0046 | 0.0058 | 89% |
| Sn–O | 2.069 | 1 | 0.0023 | 0.0024 | 0.0028 | 0.0034 | 0.0045 | 0.0057 | 89% |
| Sn–O | 2.071 | 1 | 0.0025 | 0.0026 | 0.0031 | 0.0037 | 0.0049 | 0.0062 | 91% |
| Sn–O | 2.074 | 1 | 0.0025 | 0.0026 | 0.0030 | 0.0036 | 0.0048 | 0.0060 | 91% |
| Sn–O | 2.077 | 1 | 0.0025 | 0.0026 | 0.0030 | 0.0037 | 0.0048 | 0.0061 | 89% |
| Sn–O | 2.083 | 1 | 0.0026 | 0.0027 | 0.0031 | 0.0038 | 0.0051 | 0.0064 | 89% |
| Sn–O | 2.093 | 1 | 0.0027 | 0.0028 | 0.0032 | 0.0039 | 0.0051 | 0.0065 | 89% |
| Pb–O | 2.189 | 1 | 0.0025 | 0.0026 | 0.0032 | 0.0039 | 0.0053 | 0.0067 | 86% |
| Pb–O | 2.203 | 1 | 0.0026 | 0.0028 | 0.0034 | 0.0042 | 0.0056 | 0.0072 | 90% |
| Pb–O | 2.207 | 1 | 0.0026 | 0.0028 | 0.0035 | 0.0044 | 0.0059 | 0.0076 | 87% |
| Pb–O | 2.224 | 1 | 0.0028 | 0.0031 | 0.0039 | 0.0050 | 0.0068 | 0.0087 | 87% |
| Pb–O | 2.230 | 1 | 0.0029 | 0.0031 | 0.0040 | 0.0051 | 0.0069 | 0.0089 | 84% |
| Pb–O | 2.255 | 1 | 0.0031 | 0.0033 | 0.0042 | 0.0054 | 0.0074 | 0.0095 | 87% |
| Pb–O | 2.387 | 1 | 0.0035 | 0.0045 | 0.0066 | 0.0090 | 0.0128 | 0.0168 | 72% |
| Pb–O | 2.393 | 1 | 0.0035 | 0.0045 | 0.0065 | 0.0089 | 0.0127 | 0.0166 | 73% |
| Pb–O | 2.435 | 1 | 0.0040 | 0.0056 | 0.0087 | 0.0121 | 0.0174 | 0.0229 | 74% |
| Pb–O | 2.439 | 1 | 0.0042 | 0.0057 | 0.0087 | 0.0122 | 0.0176 | 0.0231 | 67% |
| Pb–O | 2.502 | 1 | 0.0052 | 0.0085 | 0.0143 | 0.0205 | 0.0300 | 0.0397 | 57% |
| Pb–O | 2.509 | 1 | 0.0043 | 0.0063 | 0.0100 | 0.0141 | 0.0204 | 0.0269 | 63% |
| Pb–O | 2.522 | 1 | 0.0043 | 0.0062 | 0.0098 | 0.0137 | 0.0199 | 0.0262 | 59% |
| Pb–O | 2.524 | 1 | 0.0040 | 0.0057 | 0.0088 | 0.0123 | 0.0178 | 0.0234 | 64% |
| Pb–O | 2.529 | 1 | 0.0051 | 0.0076 | 0.0123 | 0.0174 | 0.0255 | 0.0336 | 63% |
| Pb–O | 2.533 | 1 | 0.0043 | 0.0065 | 0.0106 | 0.0149 | 0.0217 | 0.0287 | 64% |
| Pb–O | 2.567 | 1 | 0.0048 | 0.0076 | 0.0125 | 0.0178 | 0.0260 | 0.0343 | 55% |
| Pb–O | 2.576 | 1 | 0.0048 | 0.0068 | 0.0107 | 0.0152 | 0.0220 | 0.0290 | 59% |
| Pb–O | 2.603 | 1 | 0.0052 | 0.0084 | 0.0139 | 0.0200 | 0.0293 | 0.0387 | 55% |
| Pb–O | 2.640 | 1 | 0.0047 | 0.0071 | 0.0115 | 0.0164 | 0.0239 | 0.0315 | 64% |
| Pb–O | 2.647 | 1 | 0.0058 | 0.0090 | 0.0150 | 0.0216 | 0.0317 | 0.0419 | 52% |
| Pb–O | 2.667 | 1 | 0.0055 | 0.0092 | 0.0155 | 0.0223 | 0.0327 | 0.0433 | 52% |
| Pb–O | 2.719 | 1 | 0.0065 | 0.0108 | 0.0186 | 0.0269 | 0.0397 | 0.0526 | 50% |
| Pb–O | 2.797 | 1 | 0.0075 | 0.0133 | 0.0235 | 0.0342 | 0.0507 | 0.0672 | 43% |

Where a shell is narrow, a measurement sees its thermal σ² and the static variance of its lengths added together. By kind, and split at any gap of over 0.2 Å, these are:

| Pair | Contacts in the primitive cell | Mean length (Å) | Static variance (Å²) | Thermal σ² at 20 K (Å²) | At 300 K | Range of lengths (Å) | Range of σ² at 300 K |
| --- | --- | --- | --- | --- | --- | --- | --- |
| B–O | 18 | 1.377 | 0.0001 | 0.0022 | 0.0023 | 1.364 to 1.387 | 0.0022 to 0.0024 |
| Sn–O | 12 | 2.068 | 0.0002 | 0.0024 | 0.0035 | 2.046 to 2.093 | 0.0031 to 0.0039 |
| Pb–O | 24 | 2.471 | 0.0300 | 0.0043 | 0.0141 | 2.189 to 2.797 | 0.0039 to 0.0342 |

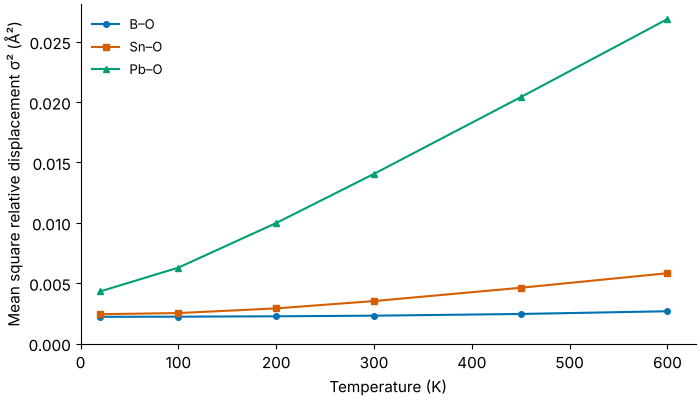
The mean σ² of each kind of near contact in ordering F2-6. A stiff bond has a small value that rises slowly.

### Pair distribution

Every pair within 13.5 Å adds a Gaussian of variance σ² at its distance. With ρᵢⱼ(r) the pairs of two elements per Å and per atom, each counted from both of its atoms, ρ the atoms per Å³ and w an element's weight, G(r) = Σ wᵢ·wⱼ·ρᵢⱼ(r)/(⟨w⟩²·r) − 4πr·ρ. Here ρ = 1/16.024. For X-rays w is taken as the atomic number, and for neutrons it is the natural element's scattering length in pymatgen's table. At 300 K, in 1/Å²:

| r (Å) | X-rays | neutrons |
| --- | --- | --- |
| 1.20 | −0.94 | −0.93 |
| 1.30 | −0.88 | 0.53 |
| 1.40 | −0.70 | 3.29 |
| 1.50 | −1.16 | −0.99 |
| 1.60 | −1.25 | −1.25 |
| 1.70 | −1.33 | −1.33 |
| 1.80 | −1.41 | −1.41 |
| 1.90 | −1.45 | −1.44 |
| 2.00 | −0.65 | −0.39 |
| 2.10 | 0.04 | 0.49 |
| 2.20 | −0.43 | −0.15 |
| 2.30 | −0.71 | 0.37 |
| 2.40 | −0.55 | 1.67 |
| 2.50 | −0.68 | −0.09 |
| 2.60 | −0.98 | −0.77 |
| 2.70 | −1.43 | −1.23 |
| 2.80 | −1.76 | −1.39 |
| 2.90 | −1.80 | −1.00 |
| 3.00 | −1.53 | −0.26 |
| 3.10 | −1.15 | 0.42 |
| 3.20 | −0.84 | 0.92 |
| 3.30 | −0.76 | 1.03 |
| 3.40 | −0.87 | 0.74 |
| 3.50 | −0.86 | 0.45 |
| 3.60 | −0.45 | 0.37 |
| 3.70 | 0.35 | 0.21 |
| 3.80 | 1.68 | −0.20 |
| 3.90 | 3.67 | −0.40 |
| 4.00 | 5.20 | −0.30 |
| 4.10 | 4.28 | −0.26 |
| 4.20 | 1.37 | −0.24 |
| 4.30 | −0.71 | 0.08 |
| 4.40 | −1.23 | 0.47 |
| 4.50 | −1.30 | 0.50 |
| 4.60 | −1.20 | 0.36 |
| 4.70 | −0.53 | 0.38 |
| 4.80 | 1.10 | 0.80 |
| 4.90 | 3.26 | 1.61 |
| 5.00 | 4.49 | 2.15 |
| 5.10 | 3.68 | 1.56 |
| 5.20 | 1.44 | 0.17 |
| 5.30 | −0.71 | −0.99 |
| 5.40 | −2.07 | −1.57 |
| 5.50 | −2.76 | −1.70 |
| 5.60 | −3.04 | −1.49 |
| 5.70 | −3.05 | −1.09 |
| 5.80 | −2.87 | −0.71 |
| 5.90 | −2.57 | −0.50 |
| 6.00 | −2.14 | −0.59 |
| 6.10 | −1.35 | −0.79 |
| 6.20 | 0.08 | −0.63 |
| 6.30 | 1.85 | −0.01 |
| 6.40 | 2.73 | 0.44 |
| 6.50 | 1.83 | 0.26 |
| 6.60 | −0.19 | −0.23 |
| 6.70 | −1.87 | −0.54 |
| 6.80 | −2.51 | −0.55 |
| 6.90 | −2.15 | −0.35 |
| 7.00 | −0.95 | 0.06 |
| 7.10 | 0.83 | 0.58 |
| 7.20 | 2.42 | 0.97 |
| 7.30 | 2.81 | 0.99 |
| 7.40 | 1.68 | 0.65 |
| 7.50 | −0.16 | 0.27 |
| 7.60 | −1.57 | 0.18 |
| 7.70 | −1.95 | 0.38 |
| 7.80 | −1.24 | 0.55 |
| 7.90 | 0.37 | 0.47 |
| 8.00 | 2.31 | 0.22 |

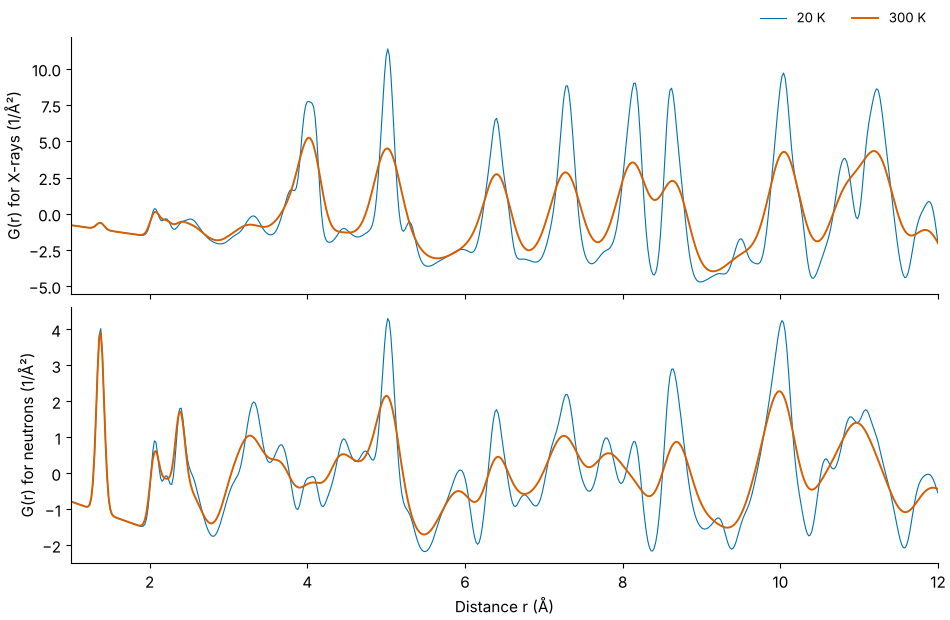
The reduced pair distribution function of ordering F2-6 at 20 and 300 K, weighted for X-rays and for neutrons. The peaks' widths come from harmonic vibration alone, with no instrument's blur.

### Kinetic energies and isotopes

An atom's kinetic energy K is half of its share of every mode's energy, and its mean force constant is its mass times its mean square angular frequency. K exceeds the classical 3kT/2 by an amount that, when hot, goes as the force constant over the mass, so among one element's sites the stiffest draws the heavy isotopes most. Modes too soft to count elsewhere are given their classical energy here. For a nominal isotope one unit heavier than the element's mean mass m, whether or not it has one, ln β = (K/kT − 3/2)/(m + 1), to first order in the mass. For the first site below at 300 K that is (88.615/25.852 − 1.5)/(10.81 + 1) = 163.23×10⁻³. Between two phases at equilibrium the difference of their 1000 ln β is the vibrational part of the fractionation, per thousand. In the heaviest elements the nucleus's size matters more.

| Element | Atoms | Nearest neighbour (Å) | K at 20 K (meV) | K at 300 K | K at 600 K | Force constant (N/m) | 1000 ln β at 300 K | At 600 K |
| --- | --- | --- | --- | --- | --- | --- | --- | --- |
| B | 1 | 1.364 | 82.753 | 88.615 | 109.103 | 608 | 163.23 | 51.66 |
| B | 1 | 1.366 | 82.624 | 88.553 | 109.063 | 607 | 163.03 | 51.60 |
| B | 1 | 1.364 | 82.462 | 88.337 | 108.876 | 603 | 162.32 | 51.29 |
| B | 1 | 1.373 | 82.042 | 87.996 | 108.624 | 597 | 161.21 | 50.88 |
| B | 1 | 1.375 | 82.595 | 88.468 | 108.966 | 605 | 162.75 | 51.44 |
| B | 1 | 1.371 | 82.634 | 88.516 | 109.013 | 606 | 162.91 | 51.52 |
| O | 1 | 1.364 | 41.479 | 57.889 | 88.962 | 315 | 43.49 | 12.98 |
| O | 1 | 1.383 | 42.885 | 57.688 | 88.574 | 300 | 43.03 | 12.54 |
| O | 1 | 1.383 | 43.224 | 58.111 | 88.847 | 308 | 43.99 | 12.85 |
| O | 1 | 1.386 | 42.658 | 57.294 | 88.309 | 292 | 42.13 | 12.23 |
| O | 1 | 1.371 | 41.489 | 57.579 | 88.691 | 306 | 42.78 | 12.67 |
| O | 1 | 1.375 | 41.844 | 57.373 | 88.476 | 299 | 42.31 | 12.42 |
| O | 1 | 1.364 | 41.327 | 57.642 | 88.785 | 310 | 42.93 | 12.78 |
| O | 1 | 1.387 | 41.726 | 56.758 | 87.999 | 284 | 40.91 | 11.88 |
| O | 1 | 1.377 | 42.565 | 57.873 | 88.768 | 307 | 43.45 | 12.76 |
| O | 1 | 1.376 | 42.154 | 57.813 | 88.770 | 307 | 43.31 | 12.76 |
| O | 1 | 1.379 | 42.216 | 57.407 | 88.443 | 297 | 42.39 | 12.39 |
| O | 1 | 1.366 | 41.350 | 57.241 | 88.471 | 300 | 42.01 | 12.42 |
| O | 1 | 1.375 | 42.145 | 57.671 | 88.675 | 304 | 42.99 | 12.65 |
| O | 1 | 1.382 | 42.501 | 57.367 | 88.390 | 295 | 42.30 | 12.33 |
| O | 1 | 1.375 | 42.600 | 57.789 | 88.715 | 305 | 43.26 | 12.70 |
| O | 1 | 1.387 | 43.000 | 57.765 | 88.615 | 301 | 43.21 | 12.58 |
| O | 1 | 1.374 | 41.640 | 57.303 | 88.447 | 298 | 42.16 | 12.39 |
| O | 1 | 1.373 | 41.331 | 56.871 | 88.160 | 290 | 41.17 | 12.06 |
| Sn | 1 | 2.069 | 12.575 | 40.970 | 78.698 | 218 | 0.71 | 0.18 |
| Sn | 1 | 2.046 | 12.840 | 41.111 | 78.774 | 233 | 0.75 | 0.20 |
| Sn | 1 | 2.051 | 12.817 | 41.142 | 78.791 | 237 | 0.76 | 0.20 |
| Sn | 1 | 2.067 | 12.518 | 41.037 | 78.735 | 226 | 0.73 | 0.19 |
| Pb | 1 | 2.393 | 7.090 | 39.328 | 77.837 | 93 | 0.10 | 0.03 |
| Pb | 1 | 2.203 | 8.169 | 39.747 | 78.056 | 166 | 0.18 | 0.05 |
| Pb | 1 | 2.435 | 6.953 | 39.300 | 77.823 | 89 | 0.10 | 0.02 |
| Pb | 1 | 2.189 | 8.387 | 39.762 | 78.064 | 169 | 0.18 | 0.05 |
| Pb | 1 | 2.387 | 7.225 | 39.344 | 77.846 | 96 | 0.11 | 0.03 |

## Ordering F2-1

The phonons are the learned potential's, from a supercell of 2574 atoms and a mesh of 14×8×4 wave vectors. Distances are those of its static structure, with no thermal expansion.

### Near contacts

Each row is a set of contacts that symmetry makes equal, in the first shell of its two elements. Two elements are listed if their shortest distance is within 1.25 times the larger of their nearest-neighbour distances. A shell ends at the widest gap in their distances that begins within 1.35 times the shortest. σ² is in Å². The last column is the share of the two atoms' separate motion at 300 K that their moving together removes.

| Pair | Length (Å) | In the primitive cell | σ² at 20 K | σ² at 100 K | σ² at 200 K | σ² at 300 K | σ² at 450 K | σ² at 600 K | Correlation |
| --- | --- | --- | --- | --- | --- | --- | --- | --- | --- |
| B–O | 1.360 | 1 | 0.0021 | 0.0021 | 0.0021 | 0.0022 | 0.0023 | 0.0025 | 91% |
| B–O | 1.362 | 1 | 0.0021 | 0.0021 | 0.0021 | 0.0022 | 0.0023 | 0.0025 | 89% |
| B–O | 1.365 | 1 | 0.0022 | 0.0022 | 0.0022 | 0.0022 | 0.0024 | 0.0026 | 89% |
| B–O | 1.370 | 1 | 0.0022 | 0.0022 | 0.0022 | 0.0023 | 0.0024 | 0.0026 | 90% |
| B–O | 1.370 | 1 | 0.0022 | 0.0022 | 0.0022 | 0.0023 | 0.0024 | 0.0026 | 88% |
| B–O | 1.373 | 1 | 0.0022 | 0.0022 | 0.0022 | 0.0023 | 0.0024 | 0.0026 | 86% |
| B–O | 1.376 | 1 | 0.0022 | 0.0022 | 0.0022 | 0.0023 | 0.0024 | 0.0026 | 87% |
| B–O | 1.376 | 1 | 0.0022 | 0.0022 | 0.0023 | 0.0023 | 0.0024 | 0.0027 | 88% |
| B–O | 1.376 | 1 | 0.0022 | 0.0022 | 0.0023 | 0.0023 | 0.0024 | 0.0027 | 89% |
| B–O | 1.378 | 1 | 0.0022 | 0.0022 | 0.0023 | 0.0023 | 0.0025 | 0.0027 | 88% |
| B–O | 1.379 | 1 | 0.0022 | 0.0023 | 0.0023 | 0.0023 | 0.0025 | 0.0027 | 88% |
| B–O | 1.379 | 1 | 0.0022 | 0.0022 | 0.0023 | 0.0023 | 0.0025 | 0.0027 | 89% |
| B–O | 1.380 | 1 | 0.0022 | 0.0022 | 0.0023 | 0.0023 | 0.0025 | 0.0027 | 88% |
| B–O | 1.384 | 1 | 0.0023 | 0.0023 | 0.0023 | 0.0023 | 0.0025 | 0.0027 | 87% |
| B–O | 1.385 | 1 | 0.0023 | 0.0023 | 0.0023 | 0.0023 | 0.0025 | 0.0027 | 89% |
| B–O | 1.386 | 1 | 0.0023 | 0.0023 | 0.0023 | 0.0024 | 0.0025 | 0.0028 | 89% |
| B–O | 1.388 | 1 | 0.0023 | 0.0023 | 0.0023 | 0.0024 | 0.0026 | 0.0028 | 88% |
| B–O | 1.390 | 1 | 0.0023 | 0.0023 | 0.0023 | 0.0024 | 0.0025 | 0.0028 | 88% |
| Sn–O | 2.048 | 1 | 0.0022 | 0.0023 | 0.0026 | 0.0031 | 0.0041 | 0.0051 | 87% |
| Sn–O | 2.049 | 1 | 0.0022 | 0.0023 | 0.0026 | 0.0031 | 0.0040 | 0.0051 | 89% |
| Sn–O | 2.061 | 1 | 0.0024 | 0.0024 | 0.0027 | 0.0033 | 0.0042 | 0.0053 | 90% |
| Sn–O | 2.062 | 1 | 0.0023 | 0.0024 | 0.0028 | 0.0033 | 0.0043 | 0.0054 | 89% |
| Sn–O | 2.065 | 1 | 0.0025 | 0.0025 | 0.0029 | 0.0034 | 0.0045 | 0.0056 | 89% |
| Sn–O | 2.066 | 1 | 0.0024 | 0.0024 | 0.0028 | 0.0033 | 0.0043 | 0.0054 | 90% |
| Sn–O | 2.070 | 1 | 0.0025 | 0.0025 | 0.0029 | 0.0036 | 0.0047 | 0.0059 | 89% |
| Sn–O | 2.074 | 1 | 0.0024 | 0.0025 | 0.0029 | 0.0035 | 0.0046 | 0.0058 | 88% |
| Sn–O | 2.076 | 1 | 0.0025 | 0.0026 | 0.0029 | 0.0035 | 0.0046 | 0.0058 | 90% |
| Sn–O | 2.082 | 1 | 0.0026 | 0.0027 | 0.0031 | 0.0037 | 0.0049 | 0.0063 | 89% |
| Sn–O | 2.092 | 1 | 0.0027 | 0.0028 | 0.0033 | 0.0040 | 0.0053 | 0.0067 | 90% |
| Sn–O | 2.092 | 1 | 0.0027 | 0.0028 | 0.0033 | 0.0041 | 0.0055 | 0.0070 | 89% |
| Pb–O | 2.193 | 1 | 0.0025 | 0.0026 | 0.0032 | 0.0039 | 0.0053 | 0.0067 | 86% |
| Pb–O | 2.204 | 1 | 0.0026 | 0.0028 | 0.0034 | 0.0042 | 0.0057 | 0.0073 | 85% |
| Pb–O | 2.210 | 1 | 0.0026 | 0.0028 | 0.0035 | 0.0044 | 0.0060 | 0.0077 | 85% |
| Pb–O | 2.224 | 1 | 0.0027 | 0.0029 | 0.0036 | 0.0044 | 0.0060 | 0.0077 | 87% |
| Pb–O | 2.233 | 1 | 0.0029 | 0.0030 | 0.0037 | 0.0047 | 0.0064 | 0.0082 | 85% |
| Pb–O | 2.254 | 1 | 0.0031 | 0.0033 | 0.0042 | 0.0054 | 0.0074 | 0.0096 | 86% |
| Pb–O | 2.347 | 1 | 0.0031 | 0.0039 | 0.0055 | 0.0074 | 0.0104 | 0.0136 | 75% |
| Pb–O | 2.369 | 1 | 0.0035 | 0.0042 | 0.0059 | 0.0080 | 0.0113 | 0.0148 | 74% |
| Pb–O | 2.444 | 1 | 0.0041 | 0.0057 | 0.0088 | 0.0123 | 0.0178 | 0.0234 | 66% |
| Pb–O | 2.448 | 1 | 0.0039 | 0.0054 | 0.0082 | 0.0114 | 0.0164 | 0.0215 | 65% |
| Pb–O | 2.496 | 1 | 0.0042 | 0.0060 | 0.0094 | 0.0132 | 0.0191 | 0.0252 | 64% |
| Pb–O | 2.508 | 1 | 0.0047 | 0.0069 | 0.0110 | 0.0155 | 0.0226 | 0.0298 | 59% |
| Pb–O | 2.515 | 1 | 0.0040 | 0.0056 | 0.0086 | 0.0120 | 0.0173 | 0.0228 | 59% |
| Pb–O | 2.522 | 1 | 0.0044 | 0.0063 | 0.0100 | 0.0141 | 0.0204 | 0.0269 | 60% |
| Pb–O | 2.544 | 1 | 0.0044 | 0.0063 | 0.0100 | 0.0141 | 0.0204 | 0.0269 | 58% |
| Pb–O | 2.556 | 1 | 0.0051 | 0.0075 | 0.0121 | 0.0172 | 0.0250 | 0.0330 | 57% |
| Pb–O | 2.574 | 1 | 0.0045 | 0.0066 | 0.0106 | 0.0150 | 0.0219 | 0.0288 | 53% |
| Pb–O | 2.584 | 1 | 0.0057 | 0.0082 | 0.0134 | 0.0191 | 0.0280 | 0.0370 | 54% |
| Pb–O | 2.595 | 1 | 0.0047 | 0.0067 | 0.0107 | 0.0151 | 0.0219 | 0.0289 | 59% |
| Pb–O | 2.619 | 1 | 0.0053 | 0.0081 | 0.0134 | 0.0191 | 0.0280 | 0.0370 | 49% |
| Pb–O | 2.646 | 1 | 0.0058 | 0.0093 | 0.0158 | 0.0227 | 0.0333 | 0.0441 | 48% |
| Pb–O | 2.648 | 1 | 0.0046 | 0.0071 | 0.0116 | 0.0165 | 0.0241 | 0.0318 | 55% |
| Pb–O | 2.784 | 1 | 0.0070 | 0.0116 | 0.0200 | 0.0290 | 0.0428 | 0.0567 | 47% |
| Pb–O | 2.811 | 1 | 0.0074 | 0.0122 | 0.0212 | 0.0308 | 0.0454 | 0.0603 | 45% |

Where a shell is narrow, a measurement sees its thermal σ² and the static variance of its lengths added together. By kind, and split at any gap of over 0.2 Å, these are:

| Pair | Contacts in the primitive cell | Mean length (Å) | Static variance (Å²) | Thermal σ² at 20 K (Å²) | At 300 K | Range of lengths (Å) | Range of σ² at 300 K |
| --- | --- | --- | --- | --- | --- | --- | --- |
| B–O | 18 | 1.377 | 0.0001 | 0.0022 | 0.0023 | 1.360 to 1.390 | 0.0022 to 0.0024 |
| Sn–O | 12 | 2.070 | 0.0002 | 0.0024 | 0.0035 | 2.048 to 2.092 | 0.0031 to 0.0041 |
| Pb–O | 24 | 2.472 | 0.0318 | 0.0043 | 0.0133 | 2.193 to 2.811 | 0.0039 to 0.0308 |

### Pair distribution

Every pair within 13.5 Å adds a Gaussian of variance σ² at its distance. With ρᵢⱼ(r) the pairs of two elements per Å and per atom, each counted from both of its atoms, ρ the atoms per Å³ and w an element's weight, G(r) = Σ wᵢ·wⱼ·ρᵢⱼ(r)/(⟨w⟩²·r) − 4πr·ρ. Here ρ = 1/15.984. For X-rays w is taken as the atomic number, and for neutrons it is the natural element's scattering length in pymatgen's table. At 300 K, in 1/Å²:

| r (Å) | X-rays | neutrons |
| --- | --- | --- |
| 1.20 | −0.94 | −0.94 |
| 1.30 | −0.88 | 0.53 |
| 1.40 | −0.70 | 3.28 |
| 1.50 | −1.16 | −0.99 |
| 1.60 | −1.26 | −1.26 |
| 1.70 | −1.34 | −1.34 |
| 1.80 | −1.42 | −1.42 |
| 1.90 | −1.46 | −1.45 |
| 2.00 | −0.68 | −0.42 |
| 2.10 | 0.03 | 0.47 |
| 2.20 | −0.40 | −0.12 |
| 2.30 | −0.67 | 0.42 |
| 2.40 | −0.58 | 1.64 |
| 2.50 | −0.72 | −0.14 |
| 2.60 | −0.98 | −0.77 |
| 2.70 | −1.43 | −1.24 |
| 2.80 | −1.76 | −1.39 |
| 2.90 | −1.76 | −0.95 |
| 3.00 | −1.47 | −0.16 |
| 3.10 | −1.13 | 0.49 |
| 3.20 | −0.90 | 0.87 |
| 3.30 | −0.86 | 0.93 |
| 3.40 | −1.00 | 0.64 |
| 3.50 | −1.00 | 0.40 |
| 3.60 | −0.56 | 0.35 |
| 3.70 | 0.40 | 0.18 |
| 3.80 | 1.93 | −0.18 |
| 3.90 | 3.81 | −0.36 |
| 4.00 | 5.00 | −0.30 |
| 4.10 | 4.16 | −0.23 |
| 4.20 | 1.51 | −0.17 |
| 4.30 | −0.64 | 0.09 |
| 4.40 | −1.25 | 0.45 |
| 4.50 | −1.26 | 0.51 |
| 4.60 | −1.02 | 0.42 |
| 4.70 | −0.14 | 0.48 |
| 4.80 | 1.52 | 0.91 |
| 4.90 | 3.33 | 1.60 |
| 5.00 | 4.01 | 1.96 |
| 5.10 | 2.97 | 1.28 |
| 5.20 | 1.09 | 0.02 |
| 5.30 | −0.62 | −0.94 |
| 5.40 | −1.88 | −1.44 |
| 5.50 | −2.67 | −1.59 |
| 5.60 | −3.02 | −1.44 |
| 5.70 | −3.01 | −1.05 |
| 5.80 | −2.78 | −0.65 |
| 5.90 | −2.46 | −0.52 |
| 6.00 | −2.00 | −0.65 |
| 6.10 | −1.16 | −0.76 |
| 6.20 | 0.19 | −0.55 |
| 6.30 | 1.58 | −0.07 |
| 6.40 | 2.12 | 0.25 |
| 6.50 | 1.42 | 0.14 |
| 6.60 | −0.10 | −0.20 |
| 6.70 | −1.63 | −0.46 |
| 6.80 | −2.35 | −0.44 |
| 6.90 | −2.00 | −0.20 |
| 7.00 | −0.75 | 0.17 |
| 7.10 | 0.98 | 0.57 |
| 7.20 | 2.32 | 0.84 |
| 7.30 | 2.43 | 0.79 |
| 7.40 | 1.32 | 0.51 |
| 7.50 | −0.24 | 0.28 |
| 7.60 | −1.42 | 0.28 |
| 7.70 | −1.72 | 0.45 |
| 7.80 | −0.91 | 0.59 |
| 7.90 | 0.86 | 0.54 |
| 8.00 | 2.67 | 0.29 |

### Kinetic energies and isotopes

An atom's kinetic energy K is half of its share of every mode's energy, and its mean force constant is its mass times its mean square angular frequency. K exceeds the classical 3kT/2 by an amount that, when hot, goes as the force constant over the mass, so among one element's sites the stiffest draws the heavy isotopes most. Modes too soft to count elsewhere are given their classical energy here. For a nominal isotope one unit heavier than the element's mean mass m, whether or not it has one, ln β = (K/kT − 3/2)/(m + 1), to first order in the mass. For the first site below at 300 K that is (88.161/25.852 − 1.5)/(10.81 + 1) = 161.74×10⁻³. Between two phases at equilibrium the difference of their 1000 ln β is the vibrational part of the fractionation, per thousand. In the heaviest elements the nucleus's size matters more.

| Element | Atoms | Nearest neighbour (Å) | K at 20 K (meV) | K at 300 K | K at 600 K | Force constant (N/m) | 1000 ln β at 300 K | At 600 K |
| --- | --- | --- | --- | --- | --- | --- | --- | --- |
| B | 1 | 1.370 | 82.258 | 88.161 | 108.759 | 600 | 161.74 | 51.10 |
| B | 1 | 1.370 | 82.473 | 88.350 | 108.888 | 603 | 162.36 | 51.31 |
| B | 1 | 1.376 | 82.385 | 88.309 | 108.857 | 602 | 162.23 | 51.26 |
| B | 1 | 1.360 | 82.597 | 88.445 | 108.958 | 605 | 162.68 | 51.43 |
| B | 1 | 1.365 | 82.744 | 88.639 | 109.120 | 608 | 163.31 | 51.69 |
| B | 1 | 1.362 | 82.738 | 88.603 | 109.090 | 608 | 163.19 | 51.64 |
| O | 1 | 1.370 | 40.812 | 56.863 | 88.229 | 293 | 41.15 | 12.14 |
| O | 1 | 1.378 | 42.300 | 57.383 | 88.434 | 297 | 42.34 | 12.38 |
| O | 1 | 1.376 | 42.260 | 57.563 | 88.566 | 301 | 42.75 | 12.53 |
| O | 1 | 1.379 | 41.326 | 56.671 | 88.002 | 285 | 40.72 | 11.88 |
| O | 1 | 1.380 | 42.843 | 57.961 | 88.798 | 307 | 43.65 | 12.79 |
| O | 1 | 1.362 | 41.430 | 57.946 | 89.014 | 317 | 43.62 | 13.04 |
| O | 1 | 1.376 | 42.074 | 57.553 | 88.588 | 302 | 42.72 | 12.55 |
| O | 1 | 1.390 | 43.365 | 57.836 | 88.630 | 301 | 43.37 | 12.60 |
| O | 1 | 1.373 | 42.030 | 57.672 | 88.689 | 305 | 42.99 | 12.67 |
| O | 1 | 1.388 | 42.327 | 57.400 | 88.401 | 295 | 42.38 | 12.34 |
| O | 1 | 1.384 | 43.391 | 58.023 | 88.788 | 306 | 43.79 | 12.78 |
| O | 1 | 1.370 | 42.219 | 57.886 | 88.847 | 310 | 43.48 | 12.85 |
| O | 1 | 1.365 | 41.747 | 57.475 | 88.608 | 304 | 42.55 | 12.58 |
| O | 1 | 1.386 | 43.091 | 57.715 | 88.572 | 300 | 43.09 | 12.53 |
| O | 1 | 1.376 | 42.530 | 57.298 | 88.367 | 295 | 42.14 | 12.30 |
| O | 1 | 1.385 | 42.718 | 57.490 | 88.440 | 296 | 42.58 | 12.38 |
| O | 1 | 1.360 | 40.598 | 57.710 | 88.923 | 315 | 43.08 | 12.93 |
| O | 1 | 1.379 | 41.847 | 57.079 | 88.255 | 292 | 41.64 | 12.17 |
| Sn | 1 | 2.049 | 12.693 | 41.087 | 78.762 | 231 | 0.75 | 0.19 |
| Sn | 1 | 2.062 | 12.772 | 41.108 | 78.773 | 233 | 0.75 | 0.20 |
| Sn | 1 | 2.070 | 12.579 | 40.980 | 78.703 | 219 | 0.71 | 0.19 |
| Sn | 1 | 2.048 | 12.687 | 41.043 | 78.738 | 226 | 0.73 | 0.19 |
| Pb | 1 | 2.193 | 8.312 | 39.750 | 78.057 | 167 | 0.18 | 0.05 |
| Pb | 1 | 2.448 | 6.867 | 39.283 | 77.814 | 86 | 0.09 | 0.02 |
| Pb | 1 | 2.347 | 7.309 | 39.361 | 77.854 | 99 | 0.11 | 0.03 |
| Pb | 1 | 2.204 | 8.314 | 39.752 | 78.058 | 167 | 0.18 | 0.05 |
| Pb | 1 | 2.369 | 7.328 | 39.363 | 77.855 | 99 | 0.11 | 0.03 |

## Ordering F2-13

The phonons are the learned potential's, from a supercell of 2376 atoms and a mesh of 14×8×4 wave vectors. Distances are those of its static structure, with no thermal expansion.

### Near contacts

Each row is a set of contacts that symmetry makes equal, in the first shell of its two elements. Two elements are listed if their shortest distance is within 1.25 times the larger of their nearest-neighbour distances. A shell ends at the widest gap in their distances that begins within 1.35 times the shortest. σ² is in Å². The last column is the share of the two atoms' separate motion at 300 K that their moving together removes.

| Pair | Length (Å) | In the primitive cell | σ² at 20 K | σ² at 100 K | σ² at 200 K | σ² at 300 K | σ² at 450 K | σ² at 600 K | Correlation |
| --- | --- | --- | --- | --- | --- | --- | --- | --- | --- |
| B–O | 1.362 | 1 | 0.0021 | 0.0021 | 0.0022 | 0.0022 | 0.0023 | 0.0025 | 90% |
| B–O | 1.363 | 1 | 0.0021 | 0.0022 | 0.0022 | 0.0022 | 0.0024 | 0.0026 | 91% |
| B–O | 1.365 | 1 | 0.0022 | 0.0022 | 0.0022 | 0.0022 | 0.0023 | 0.0025 | 91% |
| B–O | 1.370 | 1 | 0.0022 | 0.0022 | 0.0022 | 0.0023 | 0.0024 | 0.0026 | 88% |
| B–O | 1.371 | 1 | 0.0022 | 0.0022 | 0.0022 | 0.0023 | 0.0024 | 0.0026 | 88% |
| B–O | 1.372 | 1 | 0.0022 | 0.0022 | 0.0022 | 0.0023 | 0.0024 | 0.0026 | 90% |
| B–O | 1.376 | 1 | 0.0022 | 0.0022 | 0.0023 | 0.0023 | 0.0025 | 0.0027 | 88% |
| B–O | 1.378 | 1 | 0.0022 | 0.0022 | 0.0023 | 0.0023 | 0.0024 | 0.0027 | 88% |
| B–O | 1.378 | 1 | 0.0022 | 0.0022 | 0.0023 | 0.0023 | 0.0025 | 0.0027 | 89% |
| B–O | 1.378 | 1 | 0.0022 | 0.0023 | 0.0023 | 0.0024 | 0.0025 | 0.0028 | 91% |
| B–O | 1.378 | 1 | 0.0022 | 0.0022 | 0.0023 | 0.0023 | 0.0025 | 0.0027 | 88% |
| B–O | 1.378 | 1 | 0.0022 | 0.0022 | 0.0023 | 0.0023 | 0.0025 | 0.0027 | 88% |
| B–O | 1.379 | 1 | 0.0022 | 0.0023 | 0.0023 | 0.0024 | 0.0025 | 0.0027 | 90% |
| B–O | 1.380 | 1 | 0.0022 | 0.0022 | 0.0023 | 0.0023 | 0.0025 | 0.0027 | 90% |
| B–O | 1.382 | 1 | 0.0023 | 0.0023 | 0.0023 | 0.0023 | 0.0025 | 0.0027 | 88% |
| B–O | 1.388 | 1 | 0.0023 | 0.0023 | 0.0023 | 0.0024 | 0.0025 | 0.0028 | 89% |
| B–O | 1.389 | 1 | 0.0023 | 0.0023 | 0.0023 | 0.0024 | 0.0025 | 0.0028 | 88% |
| B–O | 1.393 | 1 | 0.0023 | 0.0023 | 0.0024 | 0.0024 | 0.0026 | 0.0028 | 88% |
| Sn–O | 2.055 | 1 | 0.0023 | 0.0023 | 0.0027 | 0.0032 | 0.0042 | 0.0053 | 89% |
| Sn–O | 2.062 | 1 | 0.0024 | 0.0024 | 0.0028 | 0.0033 | 0.0044 | 0.0055 | 89% |
| Sn–O | 2.066 | 1 | 0.0024 | 0.0025 | 0.0028 | 0.0034 | 0.0045 | 0.0056 | 88% |
| Sn–O | 2.068 | 1 | 0.0023 | 0.0024 | 0.0028 | 0.0034 | 0.0045 | 0.0056 | 89% |
| Sn–O | 2.069 | 1 | 0.0024 | 0.0025 | 0.0028 | 0.0034 | 0.0044 | 0.0056 | 89% |
| Sn–O | 2.073 | 1 | 0.0025 | 0.0026 | 0.0030 | 0.0036 | 0.0048 | 0.0061 | 89% |
| Sn–O | 2.073 | 1 | 0.0025 | 0.0026 | 0.0030 | 0.0036 | 0.0048 | 0.0060 | 89% |
| Sn–O | 2.074 | 1 | 0.0025 | 0.0026 | 0.0030 | 0.0037 | 0.0049 | 0.0061 | 90% |
| Sn–O | 2.080 | 1 | 0.0026 | 0.0027 | 0.0030 | 0.0037 | 0.0048 | 0.0061 | 89% |
| Sn–O | 2.082 | 1 | 0.0025 | 0.0026 | 0.0030 | 0.0036 | 0.0048 | 0.0060 | 88% |
| Sn–O | 2.086 | 1 | 0.0026 | 0.0027 | 0.0031 | 0.0038 | 0.0050 | 0.0064 | 88% |
| Sn–O | 2.091 | 1 | 0.0026 | 0.0027 | 0.0031 | 0.0038 | 0.0050 | 0.0064 | 89% |
| Pb–O | 2.196 | 1 | 0.0025 | 0.0027 | 0.0033 | 0.0041 | 0.0055 | 0.0070 | 85% |
| Pb–O | 2.197 | 1 | 0.0026 | 0.0028 | 0.0034 | 0.0042 | 0.0057 | 0.0072 | 93% |
| Pb–O | 2.199 | 1 | 0.0026 | 0.0028 | 0.0033 | 0.0041 | 0.0055 | 0.0070 | 88% |
| Pb–O | 2.200 | 1 | 0.0026 | 0.0027 | 0.0034 | 0.0042 | 0.0057 | 0.0073 | 90% |
| Pb–O | 2.230 | 1 | 0.0029 | 0.0031 | 0.0037 | 0.0047 | 0.0064 | 0.0082 | 86% |
| Pb–O | 2.251 | 1 | 0.0031 | 0.0034 | 0.0043 | 0.0055 | 0.0076 | 0.0099 | 87% |
| Pb–O | 2.410 | 1 | 0.0038 | 0.0056 | 0.0088 | 0.0123 | 0.0178 | 0.0234 | 76% |
| Pb–O | 2.410 | 1 | 0.0037 | 0.0047 | 0.0070 | 0.0096 | 0.0137 | 0.0179 | 70% |
| Pb–O | 2.426 | 1 | 0.0036 | 0.0049 | 0.0074 | 0.0102 | 0.0146 | 0.0192 | 72% |
| Pb–O | 2.471 | 1 | 0.0038 | 0.0052 | 0.0079 | 0.0109 | 0.0156 | 0.0205 | 64% |
| Pb–O | 2.479 | 1 | 0.0042 | 0.0061 | 0.0097 | 0.0136 | 0.0197 | 0.0259 | 57% |
| Pb–O | 2.494 | 1 | 0.0039 | 0.0054 | 0.0084 | 0.0116 | 0.0168 | 0.0221 | 65% |
| Pb–O | 2.526 | 1 | 0.0047 | 0.0066 | 0.0105 | 0.0149 | 0.0216 | 0.0285 | 56% |
| Pb–O | 2.528 | 1 | 0.0044 | 0.0062 | 0.0099 | 0.0139 | 0.0202 | 0.0266 | 60% |
| Pb–O | 2.539 | 1 | 0.0048 | 0.0077 | 0.0126 | 0.0179 | 0.0262 | 0.0346 | 60% |
| Pb–O | 2.553 | 1 | 0.0055 | 0.0097 | 0.0167 | 0.0241 | 0.0355 | 0.0470 | 56% |
| Pb–O | 2.558 | 1 | 0.0048 | 0.0071 | 0.0115 | 0.0163 | 0.0238 | 0.0314 | 58% |
| Pb–O | 2.573 | 1 | 0.0046 | 0.0065 | 0.0103 | 0.0146 | 0.0211 | 0.0279 | 58% |
| Pb–O | 2.627 | 1 | 0.0063 | 0.0106 | 0.0181 | 0.0262 | 0.0386 | 0.0512 | 47% |
| Pb–O | 2.629 | 1 | 0.0050 | 0.0071 | 0.0114 | 0.0161 | 0.0234 | 0.0308 | 56% |
| Pb–O | 2.633 | 1 | 0.0057 | 0.0084 | 0.0139 | 0.0199 | 0.0292 | 0.0386 | 51% |
| Pb–O | 2.681 | 1 | 0.0051 | 0.0077 | 0.0125 | 0.0179 | 0.0261 | 0.0345 | 56% |
| Pb–O | 2.692 | 1 | 0.0072 | 0.0130 | 0.0228 | 0.0331 | 0.0490 | 0.0650 | 57% |
| Pb–O | 2.727 | 1 | 0.0062 | 0.0099 | 0.0169 | 0.0243 | 0.0358 | 0.0473 | 52% |

Where a shell is narrow, a measurement sees its thermal σ² and the static variance of its lengths added together. By kind, and split at any gap of over 0.2 Å, these are:

| Pair | Contacts in the primitive cell | Mean length (Å) | Static variance (Å²) | Thermal σ² at 20 K (Å²) | At 300 K | Range of lengths (Å) | Range of σ² at 300 K |
| --- | --- | --- | --- | --- | --- | --- | --- |
| B–O | 18 | 1.377 | 0.0001 | 0.0022 | 0.0023 | 1.362 to 1.393 | 0.0022 to 0.0024 |
| Sn–O | 12 | 2.073 | 0.0001 | 0.0025 | 0.0036 | 2.055 to 2.091 | 0.0032 to 0.0038 |
| Pb–O | 24 | 2.468 | 0.0285 | 0.0043 | 0.0139 | 2.196 to 2.727 | 0.0041 to 0.0331 |

### Pair distribution

Every pair within 13.5 Å adds a Gaussian of variance σ² at its distance. With ρᵢⱼ(r) the pairs of two elements per Å and per atom, each counted from both of its atoms, ρ the atoms per Å³ and w an element's weight, G(r) = Σ wᵢ·wⱼ·ρᵢⱼ(r)/(⟨w⟩²·r) − 4πr·ρ. Here ρ = 1/15.882. For X-rays w is taken as the atomic number, and for neutrons it is the natural element's scattering length in pymatgen's table. At 300 K, in 1/Å²:

| r (Å) | X-rays | neutrons |
| --- | --- | --- |
| 1.20 | −0.95 | −0.94 |
| 1.30 | −0.89 | 0.52 |
| 1.40 | −0.71 | 3.27 |
| 1.50 | −1.17 | −1.00 |
| 1.60 | −1.27 | −1.27 |
| 1.70 | −1.35 | −1.35 |
| 1.80 | −1.42 | −1.42 |
| 1.90 | −1.48 | −1.47 |
| 2.00 | −0.75 | −0.52 |
| 2.10 | 0.13 | 0.59 |
| 2.20 | −0.39 | −0.10 |
| 2.30 | −0.82 | 0.24 |
| 2.40 | −0.58 | 1.65 |
| 2.50 | −0.64 | −0.05 |
| 2.60 | −0.97 | −0.75 |
| 2.70 | −1.42 | −1.20 |
| 2.80 | −1.75 | −1.33 |
| 2.90 | −1.77 | −0.95 |
| 3.00 | −1.49 | −0.25 |
| 3.10 | −1.11 | 0.45 |
| 3.20 | −0.88 | 0.90 |
| 3.30 | −0.89 | 0.93 |
| 3.40 | −0.99 | 0.66 |
| 3.50 | −0.91 | 0.37 |
| 3.60 | −0.34 | 0.32 |
| 3.70 | 0.73 | 0.23 |
| 3.80 | 2.12 | −0.10 |
| 3.90 | 3.81 | −0.34 |
| 4.00 | 5.02 | −0.27 |
| 4.10 | 4.10 | −0.17 |
| 4.20 | 1.39 | −0.09 |
| 4.30 | −0.66 | 0.16 |
| 4.40 | −1.23 | 0.45 |
| 4.50 | −1.14 | 0.57 |
| 4.60 | −0.88 | 0.42 |
| 4.70 | −0.25 | 0.34 |
| 4.80 | 0.97 | 0.63 |
| 4.90 | 2.63 | 1.34 |
| 5.00 | 3.84 | 1.92 |
| 5.10 | 3.44 | 1.51 |
| 5.20 | 1.56 | 0.24 |
| 5.30 | −0.55 | −0.92 |
| 5.40 | −2.05 | −1.56 |
| 5.50 | −2.86 | −1.71 |
| 5.60 | −3.12 | −1.48 |
| 5.70 | −3.06 | −1.08 |
| 5.80 | −2.84 | −0.73 |
| 5.90 | −2.50 | −0.57 |
| 6.00 | −1.97 | −0.61 |
| 6.10 | −1.07 | −0.69 |
| 6.20 | 0.23 | −0.53 |
| 6.30 | 1.51 | −0.09 |
| 6.40 | 2.05 | 0.30 |
| 6.50 | 1.42 | 0.25 |
| 6.60 | −0.03 | −0.07 |
| 6.70 | −1.44 | −0.32 |
| 6.80 | −2.09 | −0.36 |
| 6.90 | −1.67 | −0.21 |
| 7.00 | −0.34 | 0.12 |
| 7.10 | 1.39 | 0.58 |
| 7.20 | 2.57 | 0.91 |
| 7.30 | 2.41 | 0.84 |
| 7.40 | 1.00 | 0.44 |
| 7.50 | −0.75 | 0.10 |
| 7.60 | −1.87 | 0.10 |
| 7.70 | −1.96 | 0.33 |
| 7.80 | −1.02 | 0.52 |
| 7.90 | 0.73 | 0.53 |
| 8.00 | 2.53 | 0.34 |

### Kinetic energies and isotopes

An atom's kinetic energy K is half of its share of every mode's energy, and its mean force constant is its mass times its mean square angular frequency. K exceeds the classical 3kT/2 by an amount that, when hot, goes as the force constant over the mass, so among one element's sites the stiffest draws the heavy isotopes most. Modes too soft to count elsewhere are given their classical energy here. For a nominal isotope one unit heavier than the element's mean mass m, whether or not it has one, ln β = (K/kT − 3/2)/(m + 1), to first order in the mass. For the first site below at 300 K that is (88.286/25.852 − 1.5)/(10.81 + 1) = 162.16×10⁻³. Between two phases at equilibrium the difference of their 1000 ln β is the vibrational part of the fractionation, per thousand. In the heaviest elements the nucleus's size matters more.

| Element | Atoms | Nearest neighbour (Å) | K at 20 K (meV) | K at 300 K | K at 600 K | Force constant (N/m) | 1000 ln β at 300 K | At 600 K |
| --- | --- | --- | --- | --- | --- | --- | --- | --- |
| B | 1 | 1.363 | 82.372 | 88.286 | 108.852 | 602 | 162.16 | 51.25 |
| B | 1 | 1.365 | 82.277 | 88.236 | 108.817 | 602 | 161.99 | 51.20 |
| B | 1 | 1.372 | 82.321 | 88.218 | 108.792 | 601 | 161.93 | 51.15 |
| B | 1 | 1.378 | 82.032 | 87.938 | 108.556 | 596 | 161.01 | 50.77 |
| B | 1 | 1.370 | 82.815 | 88.642 | 109.100 | 607 | 163.32 | 51.66 |
| B | 1 | 1.362 | 83.147 | 88.960 | 109.367 | 614 | 164.36 | 52.10 |
| O | 1 | 1.363 | 40.958 | 57.226 | 88.507 | 302 | 41.98 | 12.46 |
| O | 1 | 1.380 | 42.727 | 57.572 | 88.517 | 299 | 42.77 | 12.47 |
| O | 1 | 1.382 | 42.552 | 57.581 | 88.521 | 298 | 42.79 | 12.48 |
| O | 1 | 1.378 | 42.323 | 57.123 | 88.252 | 291 | 41.75 | 12.17 |
| O | 1 | 1.362 | 41.491 | 58.002 | 89.049 | 318 | 43.75 | 13.08 |
| O | 1 | 1.371 | 42.167 | 57.634 | 88.673 | 305 | 42.91 | 12.65 |
| O | 1 | 1.372 | 41.757 | 57.425 | 88.550 | 301 | 42.43 | 12.51 |
| O | 1 | 1.379 | 41.259 | 56.625 | 87.981 | 284 | 40.61 | 11.86 |
| O | 1 | 1.370 | 42.067 | 57.717 | 88.744 | 307 | 43.10 | 12.73 |
| O | 1 | 1.378 | 42.517 | 57.738 | 88.689 | 304 | 43.15 | 12.67 |
| O | 1 | 1.388 | 42.275 | 57.242 | 88.281 | 291 | 42.01 | 12.20 |
| O | 1 | 1.365 | 40.670 | 57.022 | 88.367 | 297 | 41.51 | 12.30 |
| O | 1 | 1.378 | 42.531 | 57.822 | 88.742 | 306 | 43.34 | 12.73 |
| O | 1 | 1.389 | 43.605 | 58.059 | 88.776 | 305 | 43.88 | 12.77 |
| O | 1 | 1.376 | 42.191 | 57.549 | 88.571 | 301 | 42.71 | 12.53 |
| O | 1 | 1.393 | 42.609 | 57.328 | 88.307 | 292 | 42.21 | 12.23 |
| O | 1 | 1.378 | 42.202 | 57.639 | 88.635 | 303 | 42.92 | 12.61 |
| O | 1 | 1.378 | 42.107 | 57.340 | 88.416 | 296 | 42.24 | 12.36 |
| Sn | 1 | 2.055 | 12.595 | 41.006 | 78.718 | 222 | 0.72 | 0.19 |
| Sn | 1 | 2.066 | 12.613 | 40.980 | 78.703 | 219 | 0.71 | 0.19 |
| Sn | 1 | 2.068 | 12.804 | 41.017 | 78.723 | 223 | 0.72 | 0.19 |
| Sn | 1 | 2.062 | 12.647 | 41.006 | 78.717 | 222 | 0.72 | 0.19 |
| Pb | 1 | 2.196 | 8.456 | 39.817 | 78.092 | 179 | 0.19 | 0.05 |
| Pb | 1 | 2.410 | 7.199 | 39.337 | 77.842 | 95 | 0.10 | 0.03 |
| Pb | 1 | 2.199 | 8.272 | 39.783 | 78.075 | 173 | 0.19 | 0.05 |
| Pb | 1 | 2.426 | 7.003 | 39.304 | 77.825 | 89 | 0.10 | 0.02 |
| Pb | 1 | 2.410 | 7.158 | 39.330 | 77.838 | 94 | 0.10 | 0.03 |

## Limits

As a test, six supercells were drawn from the harmonic phonons' own distribution of displacements, with zero-point motion. This is the rms force that the harmonic constants miss in them, as a share of the whole, at the first of 100, 300 and 600 K where it passes 40%. The test's supercell is smaller than the phonons', and has harmonic constants of its own. A large share need not shift an element's mean frequency much.

| T (K) | All atoms of ordering F2-6 | B | O | Sn | Pb |
| --- | --- | --- | --- | --- | --- |
| 300 | 36% | 27% | 41% | 34% | 33% |
| 600 | 57% | 39% | 65% | 51% | 48% |

| T (K) | All atoms of ordering F2-1 | B | O | Sn | Pb |
| --- | --- | --- | --- | --- | --- |
| 300 | 35% | 27% | 41% | 32% | 32% |
| 600 | 49% | 33% | 57% | 41% | 49% |

| T (K) | All atoms of ordering F2-13 | B | O | Sn | Pb |
| --- | --- | --- | --- | --- | --- |
| 300 | 35% | 27% | 40% | 30% | 32% |
| 600 | 53% | 37% | 61% | 43% | 47% |

The motion is harmonic, so the peaks are symmetric. These values have no error bar of their own. With the force constants interpolated between the supercell's own wave vectors, ordering F2-6 has imaginary modes down to 0.66i THz, which are left out of any sum that meets them. At q = (−1/18, 1/6, 1/9) in the conventional cell's reciprocal axes, interpolation gives 0.66i THz, and a supercell that holds that wave vector gives 0.33 THz. So that mode is an artefact of the interpolation. False softness tends to overstate the atoms' thermal motion, and makes other values that hang on the lowest modes less sure. With the force constants interpolated between the supercell's own wave vectors, ordering F2-1 has imaginary modes down to 0.50i THz, which are left out of any sum that meets them. At q = (−1/18, 1/18, 1/9) in the conventional cell's reciprocal axes, interpolation gives 0.50i THz, and a supercell that holds that wave vector gives 0.24 THz. So that mode is an artefact of the interpolation. False softness tends to overstate the atoms' thermal motion, and makes other values that hang on the lowest modes less sure. With the force constants interpolated between the supercell's own wave vectors, ordering F2-13 has imaginary modes down to 0.34i THz, which are left out of any sum that meets them. At q = (1/20, 0, −1/10) in the conventional cell's reciprocal axes, interpolation gives 0.34i THz, and a supercell that holds that wave vector gives 0.20 THz. So that mode is an artefact of the interpolation. False softness tends to overstate the atoms' thermal motion, and makes other values that hang on the lowest modes less sure. In ordering F2-6 57% of the rms force at 600 K isn't harmonic, so its values at that temperature and above are rough. For O in ordering F2-6 41% of the rms force isn't harmonic at 300 K, so that element's motion is rough from there. In ordering F2-1 49% of the rms force at 600 K isn't harmonic, so its values at that temperature and above are rough. For O in ordering F2-1 41% of the rms force isn't harmonic at 300 K, so that element's motion is rough from there. In ordering F2-13 53% of the rms force at 600 K isn't harmonic, so its values at that temperature and above are rough. For O in ordering F2-13 40% of the rms force isn't harmonic at 300 K, so that element's motion is rough from there. No separate long-range electric term is added to the phonons, so the splitting of longitudinal from transverse optical modes is missing at Γ and rough near it. Neutrons are strongly absorbed by natural B, and that absorption is left out.
